# Permittivity and Born charges: Eu3Nb4CrO16, polymorph S1

The nominal charges in Eu3Nb4CrO16 are Eu +3, Nb +5, Cr +3 and O -2.

## The electrons' response

A steady field polarises the electrons while the nuclei stay where they are. Density-functional perturbation theory gives that response, local fields included, here in HSE06 in our DFT code, starting from a mesh of 4×4×1 k-points. The cell is the one that was relaxed for the vibrations, in r²SCAN+rVV10 with a Hubbard U of 3.61 eV on Cr and 3.21 eV on Eu, and the axes are its Cartesian ones. The gap in this run is 2.95 eV.

It printed the following, with the sites numbered from 0 in the order O1, O2, O3, O4, O5, O6, O7, O8, O9, O10, O11, O12, O13, O14, O15, O16, O17, O18, O19, O20, O21, O22, O23, O24, O25, O26, O27, O28, O29, O30, O31, O32, Cr1, Cr2, Nb1, Nb2, Nb3, Nb4, Nb5, Nb6, Nb7, Nb8, Eu1, Eu2, Eu3, Eu4, Eu5, Eu6.

```
  ε∞ (high-frequency dielectric tensor):
        4.811592    -0.000000     0.132423
       -0.000000     4.519061    -0.000000
        0.132423    -0.000000     4.689144
  Born effective charges Z* (e; rows j = field, columns β = displacement):
    site 0:
        -2.69157   -0.20670    0.71409
        -0.20331   -2.19078    0.54110
         0.71226    0.49056   -2.64649
    site 1:
        -2.69791   -0.20715    0.71723
        -0.20861   -2.19559    0.54399
         0.71762    0.49178   -2.64778
    site 2:
        -2.69157    0.20670    0.71409
         0.20331   -2.19078   -0.54110
         0.71226   -0.49056   -2.64649
    site 3:
        -2.69791    0.20715    0.71723
         0.20861   -2.19559   -0.54399
         0.71762   -0.49178   -2.64778
    site 4:
        -2.80278    1.20413   -0.98771
         1.22677   -2.67673    0.34736
        -1.03375    0.37621   -2.15329
    site 5:
        -2.80227    1.20614   -0.99328
         1.21505   -2.69093    0.35137
        -1.02941    0.37336   -2.16641
    site 6:
        -2.80278   -1.20413   -0.98771
        -1.22677   -2.67673   -0.34736
        -1.03375   -0.37621   -2.15329
    site 7:
        -2.80227   -1.20614   -0.99328
        -1.21505   -2.69093   -0.35137
        -1.02941   -0.37336   -2.16641
    site 8:
        -2.69791    0.20713    0.71722
         0.20854   -2.19564   -0.54397
         0.71763   -0.49173   -2.64765
    site 9:
        -2.69159    0.20668    0.71409
         0.20332   -2.19079   -0.54105
         0.71224   -0.49062   -2.64645
    site 10:
        -2.69791   -0.20713    0.71722
        -0.20854   -2.19564    0.54397
         0.71763    0.49173   -2.64765
    site 11:
        -2.69159   -0.20668    0.71409
        -0.20332   -2.19079    0.54105
         0.71224    0.49062   -2.64645
    site 12:
        -2.80278    1.20389   -0.98766
         1.22676   -2.67682    0.34731
        -1.03378    0.37609   -2.15318
    site 13:
        -2.80228    1.20603   -0.99331
         1.21508   -2.69092    0.35138
        -1.02944    0.37328   -2.16647
    site 14:
        -2.80278   -1.20389   -0.98766
        -1.22676   -2.67682   -0.34731
        -1.03378   -0.37609   -2.15318
    site 15:
        -2.80228   -1.20603   -0.99331
        -1.21508   -2.69092   -0.35138
        -1.02944   -0.37328   -2.16647
    site 16:
        -2.63536   -0.04027    0.63246
         0.02755   -2.23310    0.48840
         0.70081    0.57444   -3.01394
    site 17:
        -2.29746    0.66988    0.97657
         0.72215   -2.29607    0.50108
         0.94554    0.47251   -2.88710
    site 18:
        -2.63536    0.04027    0.63246
        -0.02755   -2.23310   -0.48840
         0.70081   -0.57444   -3.01394
    site 19:
        -2.29746   -0.66988    0.97657
        -0.72215   -2.29607   -0.50108
         0.94554   -0.47251   -2.88710
    site 20:
        -2.42058    1.34982   -1.04706
         1.24620   -2.43599    0.53383
        -1.10404    0.53212   -2.85904
    site 21:
        -2.81776    1.29989   -0.82031
         1.40906   -2.70682    0.21551
        -0.91616    0.24179   -1.95253
    site 22:
        -2.42058   -1.34982   -1.04706
        -1.24620   -2.43599   -0.53383
        -1.10404   -0.53212   -2.85904
    site 23:
        -2.81776   -1.29989   -0.82031
        -1.40906   -2.70682   -0.21551
        -0.91616   -0.24179   -1.95253
    site 24:
        -2.29746   -0.66988    0.97657
        -0.72215   -2.29607   -0.50108
         0.94554   -0.47251   -2.88710
    site 25:
        -2.63535    0.04027    0.63246
        -0.02756   -2.23310   -0.48840
         0.70081   -0.57443   -3.01395
    site 26:
        -2.29746    0.66988    0.97657
         0.72215   -2.29607    0.50108
         0.94554    0.47251   -2.88710
    site 27:
        -2.63535   -0.04027    0.63246
         0.02756   -2.23310    0.48840
         0.70081    0.57443   -3.01395
    site 28:
        -2.42058    1.34982   -1.04706
         1.24620   -2.43599    0.53383
        -1.10404    0.53212   -2.85904
    site 29:
        -2.81775    1.29993   -0.82027
         1.40905   -2.70684    0.21550
        -0.91615    0.24180   -1.95250
    site 30:
        -2.42058   -1.34982   -1.04706
        -1.24620   -2.43599   -0.53383
        -1.10404   -0.53212   -2.85904
    site 31:
        -2.81775   -1.29993   -0.82027
        -1.40905   -2.70684   -0.21550
        -0.91615   -0.24180   -1.95250
    site 32:
         3.83066    0.00000   -0.34874
         0.00000    3.43283    0.00000
        -0.10605    0.00000    3.81509
    site 33:
         3.83066    0.00000   -0.34874
         0.00000    3.43282    0.00000
        -0.10605    0.00000    3.81509
    site 34:
         6.02706    0.00708    0.33711
        -0.00878    5.78668   -0.00240
         0.47765   -0.00049    5.46298
    site 35:
         6.02707   -0.00684    0.33716
         0.00878    5.78665    0.00244
         0.47767    0.00066    5.46311
    site 36:
         6.02706   -0.00708    0.33711
         0.00878    5.78668    0.00240
         0.47765    0.00049    5.46298
    site 37:
         6.02707    0.00684    0.33716
        -0.00878    5.78665   -0.00244
         0.47767   -0.00066    5.46311
    site 38:
         5.77071    0.00646    0.32772
        -0.22568    5.93580    0.07489
         0.35027    0.10697    6.75027
    site 39:
         5.77071   -0.00646    0.32772
         0.22569    5.93580   -0.07489
         0.35026   -0.10695    6.75027
    site 40:
         5.77071   -0.00646    0.32772
         0.22568    5.93580   -0.07489
         0.35027   -0.10697    6.75027
    site 41:
         5.77071    0.00646    0.32772
        -0.22569    5.93580    0.07489
         0.35026    0.10695    6.75027
    site 42:
         4.97096    0.00000    0.20795
         0.00000    3.96224    0.00000
         0.15214    0.00000    4.14579
    site 43:
         4.96697   -0.02598    0.21336
         0.00799    4.00613   -0.02149
         0.15606    0.07675    4.13259
    site 44:
         4.97120    0.00000    0.20835
         0.00000    3.96217    0.00000
         0.15234    0.00000    4.14604
    site 45:
         4.96715    0.02602    0.21349
        -0.00803    4.00610    0.02147
         0.15620   -0.07674    4.13269
    site 46:
         4.96697    0.02598    0.21336
        -0.00799    4.00613    0.02149
         0.15606   -0.07675    4.13259
    site 47:
         4.96715   -0.02602    0.21349
         0.00803    4.00610   -0.02147
         0.15620    0.07674    4.13269
  Z* charge neutrality: 5.865e-4 e pre-enforcement
```

The principal values of the electronic permittivity ε∞ are 4.519, 4.604 and 4.896, with a mean of 4.673. Their square roots, 2.126, 2.146 and 2.213, are the refractive indices well below the gap and above the vibrations.

The log of the vibrations tells of the spins and the U.

With spin, this code has no perturbation theory for an electric field in r²SCAN, so that is in the hybrid HSE06, without a U, on the same structure and in the same spin order.

## Born charges

A Born charge Z*(αβ) is the dipole along α that appears for each Å that the atom moves along β, which is also the force along β in a field along α. The charges have to sum to zero over the cell. Our DFT code's raw ones missed that by 0.00059 e, which it took off itself. The printed tensors come to the following in e, for one atom of each site:

| Site | Atoms | Mean | Principal values of the symmetric part |
| --- | --- | --- | --- |
| O1 | 4 | -2.510 | -3.57 -2.19 -1.76 |
| O2 | 4 | -2.514 | -3.58 -2.20 -1.76 |
| O5 | 4 | -2.544 | -4.40 -2.03 -1.21 |
| O6 | 4 | -2.553 | -4.40 -2.04 -1.22 |
| O17 | 4 | -2.627 | -3.65 -2.42 -1.81 |
| O18 | 4 | -2.494 | -3.60 -2.86 -1.02 |
| O21 | 4 | -2.572 | -4.52 -2.17 -1.02 |
| O22 | 4 | -2.492 | -4.38 -1.99 -1.11 |
| Cr1 | 2 | 3.693 | 3.43 3.60 4.05 |
| Nb1 | 4 | 5.759 | 5.25 5.79 6.24 |
| Nb5 | 4 | 6.152 | 5.61 5.99 6.86 |
| Eu1 | 2 | 4.360 | 3.96 4.11 5.01 |
| Eu2 | 4 | 4.369 | 4.00 4.10 5.01 |

The mean Born charges are -2.54 on O (nominally -2), +3.69 on Cr (nominally +3), +5.96 on Nb (nominally +5) and +4.37 on Eu (nominally +3). A Born charge differs from the ion's own charge because electrons shift along the bonds as their lengths change. The nominal charges are only those assumed for the formula, and needn't be the ions' own.

## The lattice's part

In a slow field the ions move too, along the modes that were calculated for the vibrations at Γ. A mode with the mass-weighted eigenvector e has the dipole p(α) = Σ Z*(αβ) e(β)/√m, summed over the atoms, and adds 4π(e²/4πε₀) p(α) p(β)/(V ω²) to the permittivity, where e²/4πε₀ = 14.400 eV Å.

For the mode that adds most, at 308 cm⁻¹ (Bu), |p|² is 3.20199 e²/amu, ω² is 0.34868 eV/Å²/amu and V is 580.41 Å³. So it adds 4π × 14.400 × 3.20199/(580.41 × 0.34868) = 2.863 to the trace, or 0.954 to the mean. All the real modes that carry a dipole follow.

| cm⁻¹ | Symmetry | Dipole p (e/√amu) | Δε xx | yy | zz | yz | xz | xy | Mean |
| --- | --- | --- | --- | --- | --- | --- | --- | --- | --- |
| 54.2 | Bu | 0.0071 0.0000 0.0156 | 0.001 | 0.000 | 0.007 | 0.000 | 0.003 | 0.000 | 0.003 |
| 54.3 | Au | 0.0000 -0.0239 0.0000 | 0.000 | 0.016 | 0.000 | 0.000 | 0.000 | 0.000 | 0.005 |
| 94.3 | Bu | 0.0221 0.0000 0.0099 | 0.005 | 0.000 | 0.001 | 0.000 | 0.002 | 0.000 | 0.002 |
| 95.5 | Au | 0.0000 0.1232 0.0000 | 0.000 | 0.141 | 0.000 | 0.000 | 0.000 | 0.000 | 0.047 |
| 115.0 | Bu | -0.2002 0.0000 -0.0737 | 0.257 | 0.000 | 0.035 | 0.000 | 0.095 | 0.000 | 0.097 |
| 122.7 | Au | 0.0000 0.0146 0.0000 | 0.000 | 0.001 | 0.000 | 0.000 | 0.000 | 0.000 | 0.000 |
| 135.7 | Bu | 0.0231 0.0000 -0.1983 | 0.002 | 0.000 | 0.181 | 0.000 | -0.021 | 0.000 | 0.061 |
| 145.3 | Au | 0.0000 -0.0783 0.0000 | 0.000 | 0.025 | 0.000 | 0.000 | 0.000 | 0.000 | 0.008 |
| 148.0 | Au | 0.0000 0.3021 0.0000 | 0.000 | 0.353 | 0.000 | 0.000 | 0.000 | 0.000 | 0.118 |
| 161.8 | Au | 0.0000 -0.5076 0.0000 | 0.000 | 0.835 | 0.000 | 0.000 | 0.000 | 0.000 | 0.278 |
| 165.2 | Bu | 0.0761 0.0000 -0.5765 | 0.018 | 0.000 | 1.033 | 0.000 | -0.136 | 0.000 | 0.350 |
| 174.0 | Au | 0.0000 0.0779 0.0000 | 0.000 | 0.017 | 0.000 | 0.000 | 0.000 | 0.000 | 0.006 |
| 181.1 | Bu | 0.9719 0.0000 0.2532 | 2.443 | 0.000 | 0.166 | 0.000 | 0.636 | 0.000 | 0.870 |
| 188.2 | Bu | 0.1118 0.0000 -0.1210 | 0.030 | 0.000 | 0.035 | 0.000 | -0.032 | 0.000 | 0.022 |
| 190.2 | Bu | -0.8646 0.0000 -0.3610 | 1.751 | 0.000 | 0.305 | 0.000 | 0.731 | 0.000 | 0.685 |
| 195.0 | Bu | 0.3818 0.0000 -0.2795 | 0.325 | 0.000 | 0.174 | 0.000 | -0.238 | 0.000 | 0.166 |
| 203.2 | Au | 0.0000 -0.1212 0.0000 | 0.000 | 0.030 | 0.000 | 0.000 | 0.000 | 0.000 | 0.010 |
| 209.0 | Bu | -0.7931 0.0000 0.2067 | 1.220 | 0.000 | 0.083 | 0.000 | -0.318 | 0.000 | 0.434 |
| 209.7 | Au | 0.0000 0.0358 0.0000 | 0.000 | 0.002 | 0.000 | 0.000 | 0.000 | 0.000 | 0.001 |
| 211.9 | Bu | -0.9193 0.0000 -0.2675 | 1.596 | 0.000 | 0.135 | 0.000 | 0.464 | 0.000 | 0.577 |
| 249.9 | Bu | 0.1798 0.0000 -0.2065 | 0.044 | 0.000 | 0.058 | 0.000 | -0.050 | 0.000 | 0.034 |
| 252.0 | Au | 0.0000 -1.0126 0.0000 | 0.000 | 1.369 | 0.000 | 0.000 | 0.000 | 0.000 | 0.456 |
| 254.8 | Bu | 0.1485 0.0000 -0.2263 | 0.029 | 0.000 | 0.067 | 0.000 | -0.044 | 0.000 | 0.032 |
| 265.6 | Bu | -0.1131 0.0000 0.2417 | 0.015 | 0.000 | 0.070 | 0.000 | -0.033 | 0.000 | 0.029 |
| 272.1 | Au | 0.0000 -0.6824 0.0000 | 0.000 | 0.533 | 0.000 | 0.000 | 0.000 | 0.000 | 0.178 |
| 273.9 | Bu | -0.4804 0.0000 -1.0985 | 0.261 | 0.000 | 1.363 | 0.000 | 0.596 | 0.000 | 0.541 |
| 278.4 | Au | 0.0000 -0.4804 0.0000 | 0.000 | 0.253 | 0.000 | 0.000 | 0.000 | 0.000 | 0.084 |
| 282.1 | Bu | -0.3551 0.0000 -0.0348 | 0.134 | 0.000 | 0.001 | 0.000 | 0.013 | 0.000 | 0.045 |
| 285.8 | Bu | -0.0184 0.0000 0.1188 | 0.000 | 0.000 | 0.015 | 0.000 | -0.002 | 0.000 | 0.005 |
| 291.0 | Bu | -0.1718 0.0000 -1.4180 | 0.030 | 0.000 | 2.013 | 0.000 | 0.244 | 0.000 | 0.681 |
| 293.8 | Au | 0.0000 -0.5664 0.0000 | 0.000 | 0.315 | 0.000 | 0.000 | 0.000 | 0.000 | 0.105 |
| 307.9 | Bu | 1.4291 0.0000 1.0769 | 1.826 | 0.000 | 1.037 | 0.000 | 1.376 | 0.000 | 0.954 |
| 308.8 | Au | 0.0000 0.0889 0.0000 | 0.000 | 0.007 | 0.000 | 0.000 | 0.000 | 0.000 | 0.002 |
| 315.7 | Au | 0.0000 -0.3820 0.0000 | 0.000 | 0.124 | 0.000 | 0.000 | 0.000 | 0.000 | 0.041 |
| 346.6 | Bu | -0.0260 0.0000 -1.2627 | 0.000 | 0.000 | 1.125 | 0.000 | 0.023 | 0.000 | 0.375 |
| 352.2 | Au | 0.0000 -0.1370 0.0000 | 0.000 | 0.013 | 0.000 | 0.000 | 0.000 | 0.000 | 0.004 |
| 362.7 | Au | 0.0000 -0.1889 0.0000 | 0.000 | 0.023 | 0.000 | 0.000 | 0.000 | 0.000 | 0.008 |
| 373.1 | Au | 0.0000 -1.0997 0.0000 | 0.000 | 0.736 | 0.000 | 0.000 | 0.000 | 0.000 | 0.245 |
| 396.3 | Au | 0.0000 -1.2347 0.0000 | 0.000 | 0.823 | 0.000 | 0.000 | 0.000 | 0.000 | 0.274 |
| 396.7 | Bu | -0.0653 0.0000 -0.1860 | 0.002 | 0.000 | 0.019 | 0.000 | 0.007 | 0.000 | 0.007 |
| 408.8 | Au | 0.0000 -2.0913 0.0000 | 0.000 | 2.219 | 0.000 | 0.000 | 0.000 | 0.000 | 0.740 |
| 411.0 | Bu | -0.2657 0.0000 0.7558 | 0.035 | 0.000 | 0.287 | 0.000 | -0.101 | 0.000 | 0.107 |
| 414.0 | Bu | -0.3706 0.0000 1.8481 | 0.068 | 0.000 | 1.689 | 0.000 | -0.339 | 0.000 | 0.586 |
| 420.8 | Bu | -0.0181 0.0000 -0.3648 | 0.000 | 0.000 | 0.064 | 0.000 | 0.003 | 0.000 | 0.021 |
| 429.3 | Au | 0.0000 0.6722 0.0000 | 0.000 | 0.208 | 0.000 | 0.000 | 0.000 | 0.000 | 0.069 |
| 456.2 | Bu | -1.0569 0.0000 1.0847 | 0.455 | 0.000 | 0.479 | 0.000 | -0.467 | 0.000 | 0.311 |
| 466.0 | Au | 0.0000 0.4588 0.0000 | 0.000 | 0.082 | 0.000 | 0.000 | 0.000 | 0.000 | 0.027 |
| 479.0 | Bu | -0.0614 0.0000 0.0364 | 0.001 | 0.000 | 0.000 | 0.000 | -0.001 | 0.000 | 0.001 |
| 490.6 | Au | 0.0000 -0.6345 0.0000 | 0.000 | 0.142 | 0.000 | 0.000 | 0.000 | 0.000 | 0.047 |
| 497.5 | Au | 0.0000 -0.1167 0.0000 | 0.000 | 0.005 | 0.000 | 0.000 | 0.000 | 0.000 | 0.002 |
| 500.3 | Bu | 0.7224 0.0000 -0.9828 | 0.177 | 0.000 | 0.327 | 0.000 | -0.241 | 0.000 | 0.168 |
| 514.6 | Bu | -1.7157 0.0000 1.7093 | 0.942 | 0.000 | 0.935 | 0.000 | -0.939 | 0.000 | 0.626 |
| 521.0 | Au | 0.0000 0.2519 0.0000 | 0.000 | 0.020 | 0.000 | 0.000 | 0.000 | 0.000 | 0.007 |
| 532.7 | Au | 0.0000 -0.9850 0.0000 | 0.000 | 0.290 | 0.000 | 0.000 | 0.000 | 0.000 | 0.097 |
| 559.9 | Bu | 0.7611 0.0000 -0.5270 | 0.157 | 0.000 | 0.075 | 0.000 | -0.108 | 0.000 | 0.077 |
| 590.5 | Au | 0.0000 1.3364 0.0000 | 0.000 | 0.434 | 0.000 | 0.000 | 0.000 | 0.000 | 0.145 |
| 596.0 | Au | 0.0000 1.6741 0.0000 | 0.000 | 0.669 | 0.000 | 0.000 | 0.000 | 0.000 | 0.223 |
| 612.4 | Bu | 1.4753 0.0000 1.4729 | 0.492 | 0.000 | 0.490 | 0.000 | 0.491 | 0.000 | 0.328 |
| 615.3 | Au | 0.0000 -0.1110 0.0000 | 0.000 | 0.003 | 0.000 | 0.000 | 0.000 | 0.000 | 0.001 |
| 630.4 | Bu | 1.3341 0.0000 0.7959 | 0.380 | 0.000 | 0.135 | 0.000 | 0.227 | 0.000 | 0.172 |
| 641.6 | Au | 0.0000 0.1809 0.0000 | 0.000 | 0.007 | 0.000 | 0.000 | 0.000 | 0.000 | 0.002 |
| 647.0 | Bu | -2.5708 0.0000 -0.7271 | 1.339 | 0.000 | 0.107 | 0.000 | 0.379 | 0.000 | 0.482 |
| 649.5 | Au | 0.0000 -0.0163 0.0000 | 0.000 | 0.000 | 0.000 | 0.000 | 0.000 | 0.000 | 0.000 |
| 664.2 | Au | 0.0000 0.2688 0.0000 | 0.000 | 0.014 | 0.000 | 0.000 | 0.000 | 0.000 | 0.005 |
| 769.1 | Au | 0.0000 1.1945 0.0000 | 0.000 | 0.204 | 0.000 | 0.000 | 0.000 | 0.000 | 0.068 |
| 782.3 | Au | 0.0000 0.3597 0.0000 | 0.000 | 0.018 | 0.000 | 0.000 | 0.000 | 0.000 | 0.006 |
| 786.7 | Bu | -0.0292 0.0000 0.0003 | 0.000 | 0.000 | 0.000 | 0.000 | 0.000 | 0.000 | 0.000 |
| 798.3 | Bu | -0.2635 0.0000 0.0572 | 0.009 | 0.000 | 0.000 | 0.000 | -0.002 | 0.000 | 0.003 |
| 835.7 | Bu | 0.0092 0.0000 -0.0269 | 0.000 | 0.000 | 0.000 | 0.000 | 0.000 | 0.000 | 0.000 |

With ε∞, the static permittivity is:

```
18.858   0.000   2.350
 0.000  14.450   0.000
 2.350   0.000  17.202
```

Its principal values are 14.45, 15.54 and 20.52, with a mean of 16.84, of which the lattice gives 72%. It is the value at fixed cell shape, harmonic and at 0 K.

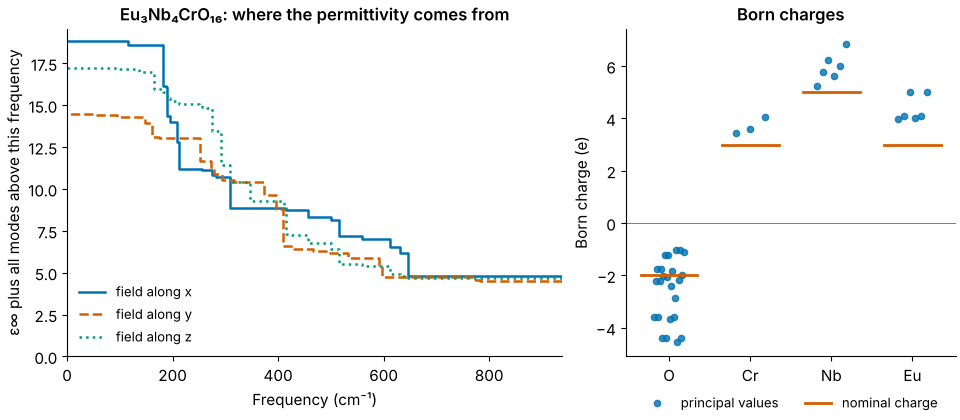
Left: the diagonal entries of the permittivity of polymorph S1 of Eu3Nb4CrO16, as ε∞ plus what each real polar mode adds, summed from the highest mode down, so that they reach the static values at zero frequency. Right: the three principal values of the Born charge of each site, by element.

## Longitudinal modes

A long longitudinal wave of polarisation carries its own field, which stiffens it. For a wave along the unit vector q, the dynamical matrix gains 4π(e²/4πε₀) (q·p)(q·p)′/(V q·ε∞·q) between any two polar modes. The table has the polar modes' frequencies in cm⁻¹, in order, without that field and for waves along each axis. A row needn't be one mode throughout, since the field mixes them.

| No field | q along x | q along y | q along z |
| --- | --- | --- | --- |
| 54.2 | 54.2 | 54.2 | 54.2 |
| 54.3 | 54.3 | 54.4 | 54.3 |
| 94.3 | 94.3 | 94.3 | 94.3 |
| 95.5 | 95.5 | 95.9 | 95.5 |
| 115.0 | 115.6 | 115.0 | 115.1 |
| 122.7 | 122.7 | 122.7 | 122.7 |
| 135.7 | 135.8 | 135.7 | 136.3 |
| 145.3 | 145.3 | 145.4 | 145.3 |
| 148.0 | 148.0 | 149.2 | 148.0 |
| 161.8 | 161.8 | 165.2 | 161.8 |
| 165.2 | 165.2 | 166.3 | 168.9 |
| 174.0 | 174.0 | 174.2 | 174.0 |
| 181.1 | 184.7 | 181.1 | 181.8 |
| 188.2 | 188.2 | 188.2 | 188.3 |
| 190.2 | 193.9 | 190.2 | 191.6 |
| 195.0 | 198.8 | 195.0 | 196.2 |
| 203.2 | 203.2 | 203.4 | 203.2 |
| 209.0 | 209.7 | 209.0 | 209.4 |
| 209.7 | 210.3 | 209.8 | 209.7 |
| 211.9 | 239.1 | 211.9 | 212.8 |
| 249.9 | 250.8 | 249.9 | 250.2 |
| 252.0 | 252.0 | 254.8 | 252.0 |
| 254.8 | 255.4 | 259.5 | 255.1 |
| 265.6 | 265.8 | 265.6 | 265.8 |
| 272.1 | 272.1 | 273.9 | 272.1 |
| 273.9 | 276.3 | 275.4 | 278.3 |
| 278.4 | 278.4 | 282.1 | 278.4 |
| 282.1 | 283.7 | 282.9 | 282.1 |
| 285.8 | 285.8 | 285.8 | 285.8 |
| 291.0 | 291.2 | 291.0 | 293.8 |
| 293.8 | 293.8 | 298.7 | 300.5 |
| 307.9 | 308.8 | 307.9 | 308.8 |
| 308.8 | 315.7 | 308.9 | 315.7 |
| 315.7 | 344.6 | 317.4 | 323.8 |
| 346.6 | 346.8 | 346.6 | 352.2 |
| 352.2 | 352.2 | 352.3 | 362.7 |
| 362.7 | 362.7 | 362.9 | 364.8 |
| 373.1 | 373.1 | 377.7 | 373.1 |
| 396.3 | 396.3 | 396.7 | 396.3 |
| 396.7 | 396.8 | 399.4 | 396.9 |
| 408.8 | 408.8 | 411.0 | 408.8 |
| 411.0 | 411.5 | 414.0 | 411.4 |
| 414.0 | 415.6 | 420.8 | 420.5 |
| 420.8 | 420.8 | 427.4 | 429.3 |
| 429.3 | 429.3 | 456.2 | 442.9 |
| 456.2 | 464.3 | 461.7 | 466.0 |
| 466.0 | 466.0 | 478.6 | 475.2 |
| 479.0 | 479.0 | 479.0 | 479.0 |
| 490.6 | 490.6 | 497.2 | 490.6 |
| 497.5 | 497.5 | 500.3 | 497.5 |
| 500.3 | 502.0 | 503.0 | 504.2 |
| 514.6 | 521.0 | 514.6 | 521.0 |
| 521.0 | 532.7 | 521.7 | 532.7 |
| 532.7 | 538.1 | 546.4 | 555.5 |
| 559.9 | 565.6 | 559.9 | 579.5 |
| 590.5 | 590.5 | 592.7 | 590.5 |
| 596.0 | 596.0 | 612.4 | 596.0 |
| 612.4 | 615.3 | 615.2 | 615.3 |
| 615.3 | 618.4 | 630.4 | 626.5 |
| 630.4 | 634.5 | 641.2 | 641.6 |
| 641.6 | 641.6 | 647.0 | 643.3 |
| 647.0 | 649.5 | 649.5 | 649.5 |
| 649.5 | 664.2 | 662.6 | 664.2 |
| 664.2 | 769.1 | 705.0 | 769.1 |
| 769.1 | 782.3 | 781.1 | 770.6 |
| 782.3 | 786.7 | 786.7 | 782.3 |
| 786.7 | 795.4 | 798.3 | 786.7 |
| 798.3 | 835.7 | 829.2 | 798.6 |
| 835.7 | 842.5 | 835.7 | 835.8 |

The Lyddane–Sachs–Teller relation checks the bookkeeping: the product of the squared frequencies with the field, over that without it, has to equal ε(0)/ε∞ along q. Along x the product is 3.919, and 18.858/4.812 = 3.919. Along y the product is 3.198, and 14.450/4.519 = 3.198. Along z the product is 3.669, and 17.202/4.689 = 3.669.

Over all directions the highest polar vibration reaches 850 cm⁻¹, against 836 without the field.

## Error bars

The response was calculated again on the same structure on a mesh of 3×3×1, to see how much rests on the k-points. That run printed:

```
  ε∞ (high-frequency dielectric tensor):
        4.809709    -0.000000     0.133911
       -0.000000     4.512783    -0.000000
        0.133912    -0.000000     4.678856
  Born effective charges Z* (e; rows j = field, columns β = displacement):
    site 0:
        -2.69143   -0.20669    0.71410
        -0.20320   -2.19069    0.54101
         0.71236    0.49045   -2.64666
    site 1:
        -2.69776   -0.20713    0.71725
        -0.20853   -2.19556    0.54391
         0.71772    0.49166   -2.64798
    site 2:
        -2.69143    0.20669    0.71410
         0.20320   -2.19069   -0.54101
         0.71236   -0.49045   -2.64666
    site 3:
        -2.69776    0.20713    0.71725
         0.20853   -2.19556   -0.54391
         0.71772   -0.49166   -2.64798
    site 4:
        -2.80262    1.20405   -0.98762
         1.22676   -2.67670    0.34733
        -1.03350    0.37612   -2.15342
    site 5:
        -2.80216    1.20606   -0.99319
         1.21507   -2.69091    0.35130
        -1.02912    0.37325   -2.16649
    site 6:
        -2.80262   -1.20405   -0.98762
        -1.22676   -2.67670   -0.34733
        -1.03350   -0.37612   -2.15342
    site 7:
        -2.80216   -1.20606   -0.99319
        -1.21507   -2.69091   -0.35130
        -1.02912   -0.37325   -2.16649
    site 8:
        -2.69776    0.20711    0.71724
         0.20846   -2.19561   -0.54389
         0.71773   -0.49161   -2.64785
    site 9:
        -2.69145    0.20667    0.71410
         0.20321   -2.19070   -0.54096
         0.71233   -0.49051   -2.64662
    site 10:
        -2.69776   -0.20711    0.71724
        -0.20846   -2.19561    0.54389
         0.71773    0.49161   -2.64785
    site 11:
        -2.69145   -0.20667    0.71410
        -0.20321   -2.19070    0.54096
         0.71233    0.49051   -2.64662
    site 12:
        -2.80263    1.20382   -0.98758
         1.22676   -2.67678    0.34728
        -1.03353    0.37601   -2.15330
    site 13:
        -2.80217    1.20595   -0.99321
         1.21510   -2.69090    0.35132
        -1.02915    0.37317   -2.16655
    site 14:
        -2.80263   -1.20382   -0.98758
        -1.22676   -2.67678   -0.34728
        -1.03353   -0.37601   -2.15330
    site 15:
        -2.80217   -1.20595   -0.99321
        -1.21510   -2.69090   -0.35132
        -1.02915   -0.37317   -2.16655
    site 16:
        -2.63558   -0.04047    0.63258
         0.02771   -2.23292    0.48845
         0.70092    0.57437   -3.01398
    site 17:
        -2.29768    0.66982    0.97665
         0.72205   -2.29593    0.50094
         0.94505    0.47257   -2.88686
    site 18:
        -2.63558    0.04047    0.63258
        -0.02771   -2.23292   -0.48845
         0.70092   -0.57437   -3.01398
    site 19:
        -2.29768   -0.66982    0.97665
        -0.72205   -2.29593   -0.50094
         0.94505   -0.47257   -2.88686
    site 20:
        -2.42063    1.34972   -1.04711
         1.24617   -2.43604    0.53369
        -1.10482    0.53266   -2.85948
    site 21:
        -2.81789    1.29990   -0.82035
         1.40903   -2.70694    0.21556
        -0.91591    0.24172   -1.95258
    site 22:
        -2.42063   -1.34972   -1.04711
        -1.24617   -2.43604   -0.53369
        -1.10482   -0.53266   -2.85948
    site 23:
        -2.81789   -1.29990   -0.82035
        -1.40903   -2.70694   -0.21556
        -0.91591   -0.24172   -1.95258
    site 24:
        -2.29768   -0.66982    0.97665
        -0.72205   -2.29593   -0.50094
         0.94505   -0.47257   -2.88686
    site 25:
        -2.63556    0.04047    0.63258
        -0.02772   -2.23292   -0.48844
         0.70093   -0.57436   -3.01399
    site 26:
        -2.29768    0.66982    0.97665
         0.72205   -2.29593    0.50094
         0.94505    0.47257   -2.88686
    site 27:
        -2.63556   -0.04047    0.63258
         0.02772   -2.23292    0.48844
         0.70093    0.57436   -3.01399
    site 28:
        -2.42063    1.34972   -1.04711
         1.24617   -2.43604    0.53368
        -1.10482    0.53266   -2.85948
    site 29:
        -2.81788    1.29994   -0.82031
         1.40902   -2.70696    0.21555
        -0.91590    0.24174   -1.95255
    site 30:
        -2.42063   -1.34972   -1.04711
        -1.24617   -2.43604   -0.53368
        -1.10482   -0.53266   -2.85948
    site 31:
        -2.81788   -1.29994   -0.82031
        -1.40902   -2.70696   -0.21555
        -0.91590   -0.24174   -1.95255
    site 32:
         3.83066    0.00000   -0.34866
         0.00000    3.43298    0.00000
        -0.10440    0.00000    3.81550
    site 33:
         3.83066    0.00000   -0.34866
         0.00000    3.43297    0.00000
        -0.10439    0.00000    3.81550
    site 34:
         6.02678    0.00709    0.33684
        -0.00877    5.78652   -0.00246
         0.47708   -0.00055    5.46363
    site 35:
         6.02679   -0.00686    0.33688
         0.00877    5.78649    0.00250
         0.47710    0.00071    5.46376
    site 36:
         6.02678   -0.00709    0.33684
         0.00877    5.78652    0.00246
         0.47708    0.00055    5.46363
    site 37:
         6.02679    0.00686    0.33688
        -0.00877    5.78649   -0.00250
         0.47710   -0.00071    5.46376
    site 38:
         5.77134    0.00626    0.32750
        -0.22536    5.93559    0.07520
         0.35065    0.10690    6.75034
    site 39:
         5.77133   -0.00625    0.32750
         0.22537    5.93559   -0.07520
         0.35064   -0.10688    6.75033
    site 40:
         5.77134   -0.00626    0.32750
         0.22536    5.93559   -0.07520
         0.35065   -0.10690    6.75034
    site 41:
         5.77133    0.00625    0.32750
        -0.22537    5.93559    0.07520
         0.35064    0.10688    6.75033
    site 42:
         4.97066    0.00000    0.20801
         0.00000    3.96225    0.00000
         0.15199    0.00000    4.14576
    site 43:
         4.96684   -0.02610    0.21346
         0.00805    4.00608   -0.02154
         0.15566    0.07680    4.13255
    site 44:
         4.97089    0.00000    0.20841
         0.00000    3.96219    0.00000
         0.15219    0.00000    4.14601
    site 45:
         4.96702    0.02614    0.21360
        -0.00809    4.00606    0.02152
         0.15580   -0.07679    4.13265
    site 46:
         4.96684    0.02610    0.21346
        -0.00805    4.00608    0.02154
         0.15566   -0.07680    4.13255
    site 47:
         4.96702   -0.02614    0.21360
         0.00809    4.00606   -0.02152
         0.15580    0.07679    4.13265
  Z* charge neutrality: 5.039e-4 e pre-enforcement
```

Its mean ε∞ is 4.6671, and its Born charges differ from the first run's by at most 0.002 e. Our DFT code warns that this run's mesh is coarse for a field.

The mean of ε∞ is 4.67 ± 0.01. Worked out again, it changes by 0.006 with the field's response from the other k-mesh.

The mean static permittivity is 16.84 ± 0.04. Worked out again, it changes by 0.030 with every frequency raised by 0.10%, as the tests moved the first frozen mode, with its noise added in quadrature; by 0.006 with the field's response from the other k-mesh. In quadrature those give 0.030.

The error bars are numerical, and rounded up. They leave out the functional's own error, which is usually the larger, and all effects of temperature.

```
Our DFT code, HSE06 with spin, ε∞ and the Born charges: 48 atoms (P2/c at rest), 3×3×1 k-points, 500 eV, 7.1 min on one NVIDIA GB200 GPU
Our DFT code, HSE06 with spin, ε∞ and the Born charges on the finer mesh: 48 atoms (P2/c at rest), 4×4×1 k-points, 500 eV, 10.2 min on one NVIDIA GB200 GPU
```

## Limits

The static value is harmonic, at 0 K and fixed cell shape, and leaves out any conduction by ions or electrons.
